# Work function: Y2Ta2Po, polymorph S1

The slabs' levels are VASP's, in r²SCAN+rVV10.

Y2Ta2Po is treated as an alloy, with no charges.

## Set-up

The slabs are cut from polymorph S1, as DFT relaxed it. The slabs are those of the surface energies, with the same indices.

As it is calculated here, without spin or U, the crystal is a metal, so it has a work function and no band edges. That is the energy from the Fermi level to the vacuum just outside a face.

## The (010) face

The slab has 20 atoms in 2 repeats of the crystal, and as cut is 19.6 Å thick. No thicker one was run in DFT.

This is VASP's electrostatic energy of an electron, averaged over planes, on the slab's own zero. Each pair is a height above the slab's middle in Å and the energy in eV.

```
−16.97 5.846; −16.47 5.847; −15.97 5.848; −15.47 5.849; −14.97 5.851; −14.47 5.853; −13.97 5.854; −13.47 5.855; −12.97 5.852; −12.47 5.832; −11.97 5.750; −11.47 5.425; −10.97 4.201; −10.47 1.197; −9.97 −1.166; −9.47 −2.002; −8.97 −1.756; −8.47 −2.349; −7.97 −2.864; −7.47 −1.769; −6.97 −1.034; −6.47 −3.607; −5.97 −7.929; −5.47 −12.706; −4.97 −13.271; −4.47 −8.496; −3.97 −3.554; −3.47 −0.823; −2.97 −1.443; −2.47 −2.534; −1.97 −2.368; −1.47 −2.355; −0.97 −2.592; −0.47 −2.280; 0.03 −2.518; 0.53 −2.288; 1.03 −2.617; 1.53 −2.280; 2.03 −2.449; 2.53 −2.451; 3.03 −1.247; 3.53 −0.974; 4.03 −4.116; 4.53 −9.392; 5.03 −13.467; 5.53 −12.295; 6.03 −7.156; 6.53 −3.132; 7.03 −0.952; 7.53 −1.986; 8.03 −2.888; 8.53 −2.194; 9.03 −1.807; 9.53 −1.955; 10.03 −0.939; 10.53 1.635; 11.03 4.477; 11.53 5.501; 12.03 5.770; 12.53 5.837; 13.03 5.853; 13.53 5.855; 14.03 5.854; 14.53 5.852; 15.03 5.851; 15.53 5.849; 16.03 5.848; 16.53 5.847; 17.03 5.846
```

The vacuum level, read 1.5 Å from the cell's edge, is 5.848 eV. It changes by 0.002 eV over the next 0.7 Å inward.

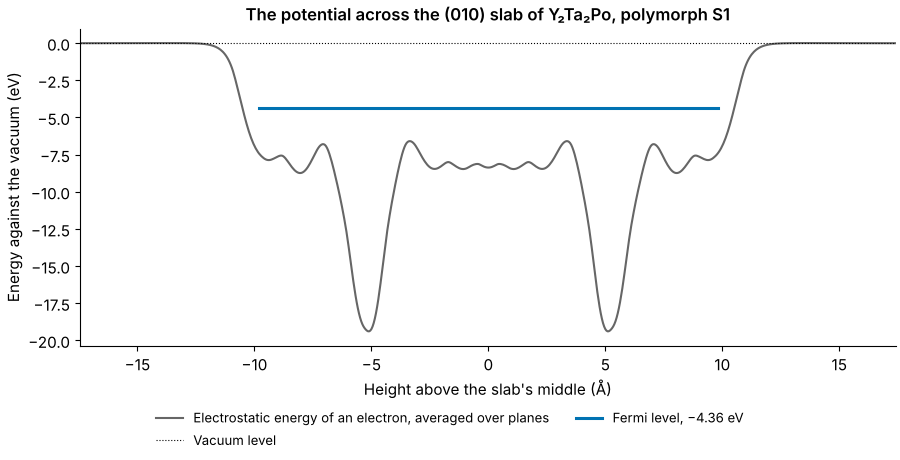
The potential across the (010) slab in r²SCAN+rVV10, with its Fermi level.

At each point of the relaxation the driver returned the mean vacuum level and the Fermi level, in eV.

| Point | Vacuum | Fermi level | Difference |
| --- | --- | --- | --- |
| 1 | 5.830 | 1.512 | 4.318 |
| 2 | 5.848 | 1.491 | 4.357 |

```
 E-fermi :   1.4910     XC(G=0):  -7.2710     alpha+bet : -7.0243
```

The slab's Fermi level is 1.491 eV, so its work function is 4.36 eV.

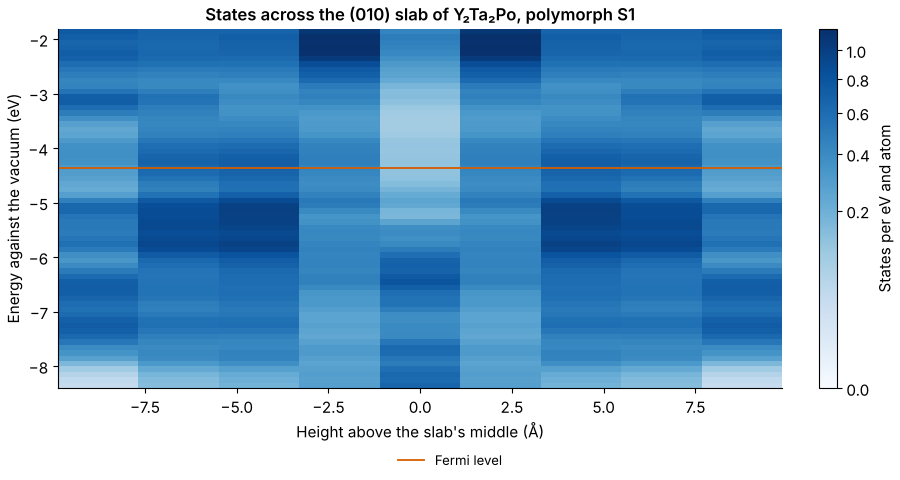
The density of states in slices across the (010) slab in r²SCAN+rVV10, counting only what lies within the atoms' spheres, with each atom shared between its two nearest slices. It comes from a 12×8×1 mesh with each level broadened by a Gaussian of 0.1 eV, so edges are blurred and a wide band can show false dips. The colour scale is stretched at its low end, so that faint states show.

## The (150) face

The slab has 50 atoms in 5 repeats of the crystal, and as cut is 15.4 Å thick. No thicker one was run in DFT.

This is VASP's electrostatic energy of an electron, averaged over planes, on the slab's own zero. Each pair is a height above the slab's middle in Å and the energy in eV.

```
−14.84 4.395; −14.34 4.395; −13.84 4.395; −13.34 4.396; −12.84 4.396; −12.34 4.397; −11.84 4.398; −11.34 4.398; −10.84 4.395; −10.34 4.382; −9.84 4.330; −9.34 4.147; −8.84 3.524; −8.34 2.261; −7.84 1.100; −7.34 0.392; −6.84 −0.113; −6.34 −0.418; −5.84 −1.114; −5.34 −4.110; −4.84 −7.944; −4.34 −8.419; −3.84 −5.239; −3.34 −1.597; −2.84 −0.989; −2.34 −3.714; −1.84 −7.529; −1.34 −8.330; −0.84 −5.480; −0.34 −1.865; 0.16 −1.196; 0.66 −4.070; 1.16 −7.789; 1.66 −8.299; 2.16 −5.231; 2.66 −1.735; 3.16 −1.058; 3.66 −3.514; 4.16 −6.716; 4.66 −7.216; 5.16 −4.707; 5.66 −2.477; 6.16 −2.702; 6.66 −4.779; 7.16 −4.461; 7.66 −1.733; 8.16 0.901; 8.66 2.821; 9.16 4.056; 9.66 4.466; 10.16 4.593; 10.66 4.632; 11.16 4.645; 11.66 4.650; 12.16 4.653; 12.66 4.654; 13.16 4.655; 13.66 4.655; 14.16 4.656; 14.66 4.656
```

The vacuum level, read 1.5 Å from the cell's edge, is 4.395 eV below the slab and 4.655 above it. It changes by 0.001 eV over the next 0.7 Å inward.

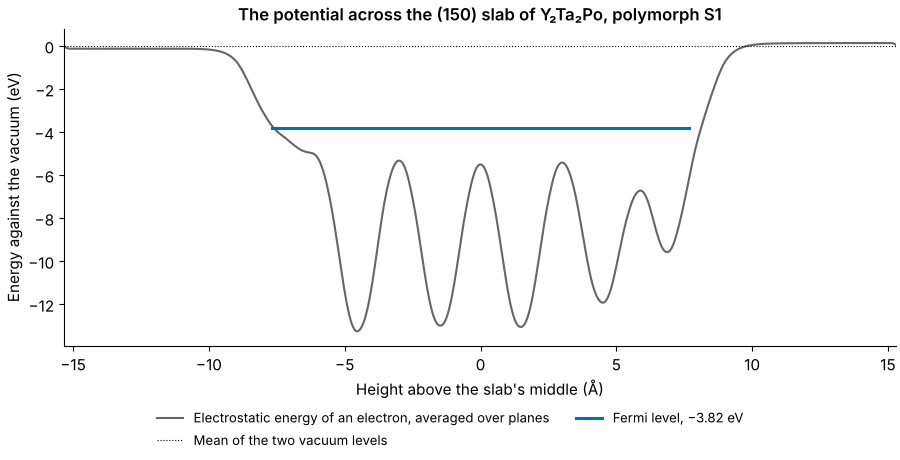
The potential across the (150) slab in r²SCAN+rVV10, with its Fermi level. The step at the cell's edge is the dipole correction.

At each point of the relaxation the driver returned the mean vacuum level and the Fermi level, in eV.

| Point | Vacuum | Fermi level | Difference |
| --- | --- | --- | --- |
| 1 | 4.543 | 0.711 | 3.832 |
| 2 | 4.525 | 0.710 | 3.815 |

```
 E-fermi :   0.7099     XC(G=0):  -6.1615     alpha+bet : -5.6644
```

The slab's Fermi level is 0.710 eV, so its work function is 3.68 and 3.95 eV below and above.

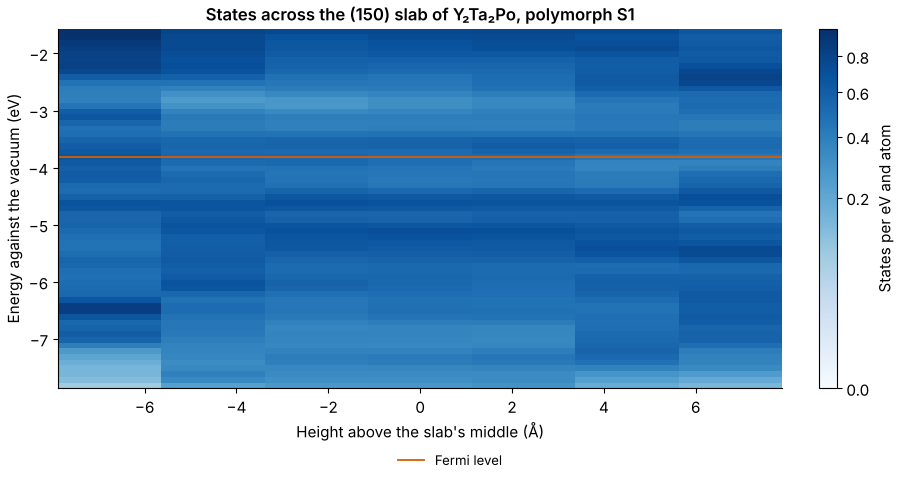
The density of states in slices across the (150) slab in r²SCAN+rVV10, counting only what lies within the atoms' spheres, with each atom shared between its two nearest slices. It comes from a 6×3×1 mesh with each level broadened by a Gaussian of 0.1 eV, so edges are blurred and a wide band can show false dips. The colour scale is stretched at its low end, so that faint states show.

## The (001) face

The slab has 80 atoms in 4 repeats of the crystal, and as cut is 24.1 Å thick. No thicker one was run in DFT.

This is VASP's electrostatic energy of an electron, averaged over planes, on the slab's own zero. Each pair is a height above the slab's middle in Å and the energy in eV.

```
−19.19 5.667; −18.69 5.669; −18.19 5.671; −17.69 5.673; −17.19 5.674; −16.69 5.675; −16.19 5.675; −15.69 5.673; −15.19 5.669; −14.69 5.659; −14.19 5.634; −13.69 5.566; −13.19 5.360; −12.69 4.716; −12.19 2.737; −11.69 −0.872; −11.19 −4.674; −10.69 −6.992; −10.19 −5.269; −9.69 −1.511; −9.19 −0.550; −8.69 −1.363; −8.19 −4.127; −7.69 −7.282; −7.19 −6.115; −6.69 −2.098; −6.19 −0.580; −5.69 −0.902; −5.19 −3.554; −4.69 −7.113; −4.19 −6.326; −3.69 −2.431; −3.19 −0.695; −2.69 −0.907; −2.19 −3.481; −1.69 −7.083; −1.19 −6.389; −0.69 −2.491; −0.19 −0.705; 0.31 −0.891; 0.81 −3.412; 1.31 −7.047; 1.81 −6.445; 2.31 −2.547; 2.81 −0.711; 3.31 −0.872; 3.81 −3.338; 4.31 −7.002; 4.81 −6.497; 5.31 −2.605; 5.81 −0.682; 6.31 −0.704; 6.81 −2.998; 7.31 −6.873; 7.81 −6.770; 8.31 −3.234; 8.81 −1.011; 9.31 −0.565; 9.81 −2.260; 10.31 −6.107; 10.81 −6.696; 11.31 −3.766; 11.81 0.120; 12.31 3.413; 12.81 4.954; 13.31 5.432; 13.81 5.583; 14.31 5.632; 14.81 5.649; 15.31 5.655; 15.81 5.658; 16.31 5.660; 16.81 5.661; 17.31 5.661; 17.81 5.662; 18.31 5.663; 18.81 5.663; 19.31 5.665
```

The vacuum level, read 1.5 Å from the cell's edge, is 5.666 eV. It changes by 0.008 eV over the next 0.7 Å inward.

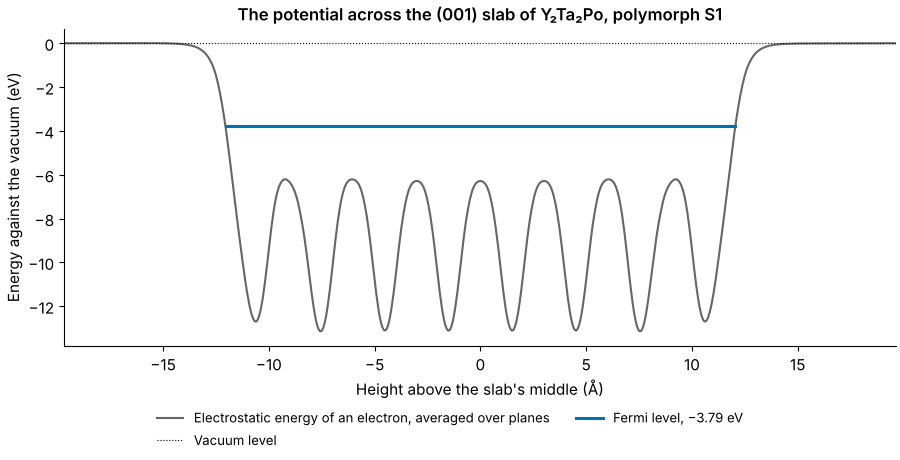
The potential across the (001) slab in r²SCAN+rVV10, with its Fermi level.

```
 E-fermi :   1.8793     XC(G=0):  -7.5279     alpha+bet : -7.1729
```

The slab's Fermi level is 1.879 eV, so its work function is 3.79 eV.

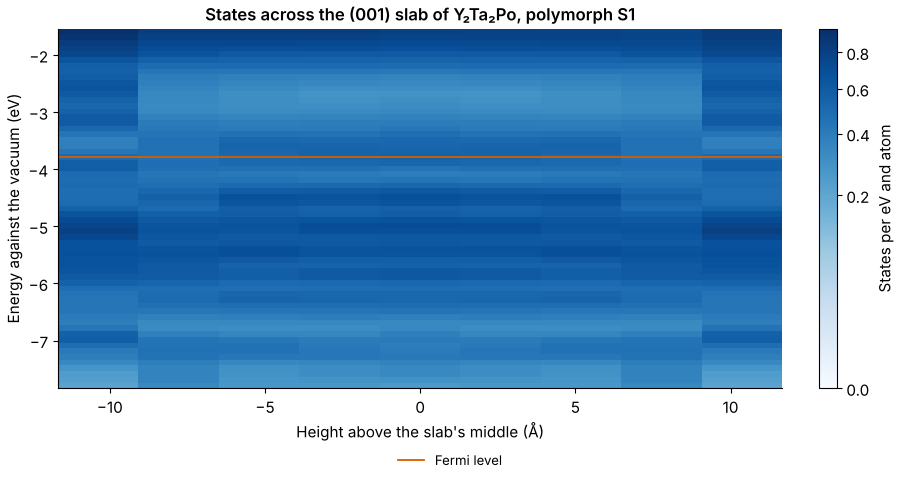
The density of states in slices across the (001) slab in r²SCAN+rVV10, counting only what lies within the atoms' spheres, with each atom shared between its two nearest slices. It comes from a 4×3×1 mesh with each level broadened by a Gaussian of 0.1 eV, so edges are blurred and a wide band can show false dips. The colour scale is stretched at its low end, so that faint states show.

To test the mesh, the starting geometry of (010) is run on 12×8×1 and on 16×11×1. The Fermi level and the planar averages, on each in turn:

```
 E-fermi :   1.5115     XC(G=0):  -7.2755     alpha+bet : -7.0243

−15.97 5.830; −14.47 5.842; −12.97 5.848; −11.47 5.420; −9.97 −1.174; −8.47 −2.513; −6.97 −0.788; −5.47 −12.977; −3.97 −3.486; −2.47 −2.533; −0.97 −2.587; 0.53 −2.283; 2.03 −2.440; 3.53 −0.979; 5.03 −13.339; 6.53 −2.903; 8.03 −3.027; 9.53 −1.955; 11.03 4.466; 12.53 5.834; 14.03 5.846; 15.53 5.833

 E-fermi :   1.5024     XC(G=0):  -7.2809     alpha+bet : -7.0243

−15.97 5.853; −14.47 5.853; −12.97 5.846; −11.47 5.414; −9.97 −1.179; −8.47 −2.518; −6.97 −0.792; −5.47 −12.982; −3.97 −3.491; −2.47 −2.540; −0.97 −2.593; 0.53 −2.290; 2.03 −2.447; 3.53 −0.984; 5.03 −13.345; 6.53 −2.907; 8.03 −3.032; 9.53 −1.960; 11.03 4.459; 12.53 5.830; 14.03 5.853; 15.53 5.853
```

The work function is 5.830 − (1.512) = 4.318 eV on the first, and 5.853 − (1.502) = 4.351 on the second.

## Result and limits

In r²SCAN+rVV10 the work function is 4.36 eV on (010), 3.68 and 3.94 eV on the two sides of (150) and 3.79 eV on (001). On (010) a finer mesh changes it by 0.03 eV. Where a face was relaxed in DFT, its error bar adds that to its last step's change in quadrature, and leaves out the slab's thickness and the functional. The faces are clean and in vacuum. Water, adsorbates or another termination add dipoles, which would move these levels. Spin–orbit coupling is left out. (001) is at PET-MAD's geometry, and has no error bar.

The electronic cycles of (001) met their limit on the energy while the density's residual was still 0.029, so its levels against the vacuum are less sure than an error bar would say.
